# The orderings of LuTiFeIrPt on framework F1

LuTiFeIrPt is treated as an alloy, with no charges. This lists ways in which its elements can be arranged on one framework, each relaxed, atoms and cell together. These energies come from a learned interatomic potential, not from DFT, and are for static structures at zero pressure.

Framework F1 was taken from state S1. In its cell of 40 atoms, Ti, Fe, Ir and Pt share sites, which gives 99561092450391000 arrangements. With the shared sites taken as alike it has space group I4/mmm, and 8 symmetry operations map the cell on itself. 3087 distinct ones were relaxed. A lattice cluster expansion proposed most of them, by importance sampling, but every energy is the potential's own. In 7 the atoms left the framework as they relaxed.

The mean cell, in Å and degrees: a 8.853, b 8.848, c 11.263, α 94.5, β 103.7, γ 53.1
Its other atoms, in fractional coordinates:
Lu 0.480 0.175 0.604
Lu 0.771 0.076 0.395
Lu 0.225 0.924 0.606
Lu 0.522 0.828 0.395
Lu 0.976 0.677 0.605
Lu 0.276 0.572 0.396
Lu 0.728 0.423 0.605
Lu 0.025 0.322 0.395
The shared sites:
1 0.366 0.212 0.324
2 0.877 0.041 0.673
3 0.682 0.273 0.831
4 0.563 0.980 0.171
5 0.814 0.893 0.831
6 0.438 0.352 0.172
7 0.626 0.124 0.000
8 0.999 0.002 0.998
9 0.125 0.955 0.326
10 0.627 0.791 0.674
11 0.440 0.024 0.829
12 0.314 0.730 0.169
13 0.560 0.646 0.831
14 0.189 0.102 0.170
15 0.376 0.875 0.999
16 0.746 0.755 0.002
17 0.875 0.705 0.326
18 0.375 0.542 0.671
19 0.186 0.772 0.833
20 0.061 0.478 0.167
21 0.310 0.399 0.833
22 0.941 0.852 0.170
23 0.125 0.626 0.002
24 0.501 0.499 0.002
25 0.620 0.463 0.319
26 0.132 0.292 0.677
27 0.933 0.524 0.831
28 0.816 0.225 0.171
29 0.063 0.146 0.831
30 0.689 0.603 0.168
31 0.875 0.373 0.999
32 0.252 0.249 0.001

Each line gives the elements on the shared sites in that order, the space group before relaxing if it isn't P1, the number of arrangements that symmetry makes the same as this one, the relaxed volume in Å³/atom, and the energy in meV per atom above the lowest state of LuTiFeIrPt that the search found. These are the 100 lowest of the 3087, in no order.

Pt Pt Fe Ti Ir Ir Ti Fe Pt Pt Fe Ti Ir Ir Ti Ir Pt Pt Fe Ti Ir Ir Ti Fe Pt Pt Ti Ti Fe Ir Fe Fe, ×8, 16.39, +6.9
Pt Pt Ir Fe Ti Fe Ti Fe Pt Pt Ir Ir Ti Fe Ti Ir Pt Pt Ir Ir Ti Fe Ti Fe Pt Pt Ir Fe Ti Fe Ti Ir, ×8, 16.43, +4.0
Pt Pt Ir Ir Ti Ti Ti Fe Pt Pt Ir Ir Ti Ti Fe Ir Pt Pt Ir Ir Fe Ti Fe Fe Pt Pt Fe Ir Ti Ti Fe Fe, ×8, 16.40, +6.7
Pt Pt Ir Ir Ti Fe Ti Ir Pt Pt Ir Ir Ti Ti Ti Fe Pt Pt Ir Fe Ti Fe Ti Ir Pt Pt Ir Fe Ti Fe Fe Fe, ×8, 16.44, +6.9
Pt Pt Ti Ti Ir Ir Fe Fe Pt Pt Ti Ti Ir Ir Fe Fe Pt Pt Ti Ti Ir Ir Fe Fe Pt Pt Ti Ti Ir Ir Fe Fe, Immm, ×1, 16.36, 0.0
Pt Pt Fe Ir Fe Ti Fe Fe Pt Pt Ir Ir Fe Ti Ti Fe Pt Pt Ir Ir Ti Ti Ti Fe Pt Pt Ir Ir Ti Ti Fe Ir, ×8, 16.40, +5.8
Pt Pt Fe Ir Fe Ti Ti Fe Pt Pt Ir Ir Ti Ti Ti Fe Pt Pt Ir Ir Fe Ti Ti Ir Pt Pt Ir Ir Fe Ti Fe Fe, ×8, 16.39, +5.9
Pt Pt Fe Ir Fe Ti Fe Fe Pt Pt Ir Ir Fe Ti Ti Fe Pt Pt Ir Ir Ti Ti Ti Ir Pt Pt Ir Ir Fe Ti Ti Fe, ×8, 16.39, +5.9
Pt Pt Ir Ir Ti Fe Ti Ir Pt Pt Ir Fe Ti Fe Ti Fe Pt Pt Ir Ir Ti Fe Ti Ir Pt Pt Ir Fe Ti Fe Ti Fe, Cm, ×4, 16.43, +2.7
Pt Pt Ti Ti Ir Ir Fe Fe Pt Pt Fe Ti Ir Ir Fe Fe Pt Pt Ti Ti Ir Ir Fe Fe Pt Pt Ti Ti Ir Ir Ti Fe, ×8, 16.35, +6.9
Pt Pt Ir Ir Ti Ti Fe Ir Pt Pt Ir Ir Ti Ti Fe Fe Pt Pt Ir Ir Ti Ti Fe Fe Pt Pt Fe Ir Ti Ti Fe Fe, ×8, 16.41, +7.0
Pt Pt Fe Ti Ir Ir Fe Fe Pt Pt Fe Ti Ir Ir Ti Fe Pt Pt Ti Ti Fe Ir Fe Fe Pt Pt Ti Ti Ir Ir Ti Ir, ×8, 16.41, +7.2
Pt Pt Fe Ti Ir Ir Ti Fe Pt Pt Ti Ti Ir Fe Fe Fe Pt Pt Ti Ti Ir Ir Ti Fe Pt Pt Ti Fe Ir Ir Fe Ir, ×8, 16.41, +7.2
Pt Pt Ti Ti Ir Ir Ti Fe Pt Pt Ti Fe Ir Fe Fe Fe Pt Pt Fe Ti Ir Ir Ti Fe Pt Pt Ti Ti Ir Ir Fe Ir, ×8, 16.41, +7.4
Pt Pt Ti Fe Ir Fe Ti Ir Pt Pt Ti Fe Ir Fe Ti Ir Pt Pt Ti Fe Ir Fe Ti Ir Pt Pt Ti Fe Ir Ir Ti Fe, ×8, 16.48, +6.8
Pt Pt Ir Fe Ti Fe Ti Ir Pt Pt Ir Ir Ti Fe Ti Ir Pt Pt Ir Fe Ti Fe Ti Ir Pt Pt Ir Fe Ti Fe Ti Fe, ×8, 16.47, +6.8
Pt Pt Ir Ir Ti Fe Ti Fe Pt Pt Ir Ir Ti Fe Ti Fe Pt Pt Ir Ir Ti Fe Ti Fe Pt Pt Ir Ir Ti Fe Ti Fe, Imm2, ×2, 16.35, +6.7
Pt Pt Ti Fe Ir Fe Ti Fe Pt Pt Ti Fe Ir Ir Ti Ir Pt Pt Ti Fe Ir Ir Ti Ir Pt Pt Ti Fe Ir Fe Ti Fe, ×8, 16.43, +2.5
Pt Pt Fe Ti Ir Ir Ti Ir Pt Pt Fe Ti Fe Ir Ti Ir Pt Pt Fe Ti Fe Ir Ti Fe Pt Pt Fe Ti Ir Ir Ti Fe, ×8, 16.42, +3.1
Pt Pt Ir Ir Ti Ti Fe Fe Pt Pt Ir Ir Ti Ti Fe Fe Pt Pt Ir Ir Fe Ti Fe Fe Pt Pt Ir Ir Ti Ti Ti Fe, ×8, 16.35, +6.1
Pt Pt Ir Ir Ti Ti Ti Fe Pt Pt Ir Ir Ti Fe Ti Fe Pt Pt Ir Fe Ti Fe Fe Ir Pt Pt Ir Ir Ti Fe Ti Fe, ×8, 16.39, +6.2
Pt Pt Fe Ti Ir Ir Fe Fe Pt Pt Ti Ti Ir Ir Fe Fe Pt Pt Ti Ti Ir Ir Fe Fe Pt Pt Ti Ti Ir Ir Ti Fe, ×8, 16.34, +5.7
Pt Pt Ti Ti Ir Fe Fe Fe Pt Pt Ti Ti Ir Ir Fe Fe Pt Pt Ti Ti Ir Ir Fe Fe Pt Pt Ti Ti Ir Ir Fe Ir, ×8, 16.42, +7.0
Pt Pt Ir Fe Ti Fe Fe Fe Pt Pt Ir Ir Ti Fe Ti Ir Pt Pt Ir Ir Ti Fe Ti Fe Pt Pt Ir Ir Ti Ti Ti Fe, ×8, 16.40, +6.4
Pt Pt Fe Ir Fe Ti Fe Ir Pt Pt Ir Ir Fe Ti Ti Fe Pt Pt Ir Ir Fe Ti Ti Fe Pt Pt Ir Ir Ti Ti Ti Fe, ×8, 16.40, +6.4
Pt Pt Fe Ti Ir Ir Ti Fe Pt Pt Ti Fe Ir Ir Ti Fe Pt Pt Fe Ti Ir Ir Ti Fe Pt Pt Ti Ti Fe Ir Fe Ir, ×8, 16.39, +6.5
Pt Pt Fe Ti Ir Ir Ti Fe Pt Pt Ti Ti Ir Ir Fe Fe Pt Pt Ti Ti Ir Ir Fe Fe Pt Pt Ti Ti Fe Ir Fe Ir, ×8, 16.41, +7.1
Pt Pt Ti Ti Ir Ir Ti Fe Pt Pt Ti Fe Ir Fe Fe Fe Pt Pt Ti Fe Ir Ir Ti Fe Pt Pt Ti Fe Ir Ir Ti Ir, ×8, 16.39, +7.1
Pt Pt Ti Ti Ir Fe Fe Fe Pt Pt Ti Fe Ir Ir Ti Fe Pt Pt Ti Ti Ir Ir Fe Fe Pt Pt Ti Ti Ir Ir Fe Ir, ×8, 16.41, +7.1
Pt Pt Ir Ir Ti Ti Ti Ir Pt Pt Ir Ir Fe Ti Ti Fe Pt Pt Ir Ir Fe Ti Fe Fe Pt Pt Fe Ir Fe Ti Ti Fe, ×8, 16.39, +6.2
Pt Pt Ir Ir Ti Fe Ti Fe Pt Pt Ir Ir Ti Fe Ti Fe Pt Pt Ir Ir Ti Fe Ti Ir Pt Pt Ir Fe Ti Ti Fe Fe, ×8, 16.39, +6.0
Pt Pt Ir Fe Ti Fe Ti Ir Pt Pt Ir Fe Ti Fe Ti Ir Pt Pt Ir Ir Ti Fe Ti Fe Pt Pt Ir Fe Ti Fe Ti Ir, ×8, 16.47, +6.7
Pt Pt Ti Fe Ir Fe Ti Ir Pt Pt Ti Fe Ir Fe Ti Fe Pt Pt Ti Fe Ir Ir Ti Fe Pt Pt Ti Fe Ir Ir Ti Ir, ×8, 16.43, +2.5
Pt Pt Ti Fe Ir Ir Ti Fe Pt Pt Ti Fe Ir Ir Ti Fe Pt Pt Ti Fe Ir Fe Ti Ir Pt Pt Ti Fe Ir Ir Ti Fe, ×8, 16.38, +5.6
Pt Pt Ti Ti Ir Ir Fe Fe Pt Pt Ti Ti Ir Ir Fe Ir Pt Pt Ti Ti Ir Ir Fe Fe Pt Pt Ti Ti Fe Ir Fe Fe, ×8, 16.42, +7.5
Pt Pt Ir Fe Ti Fe Ti Ir Pt Pt Ir Ir Ti Fe Ti Ir Pt Pt Ir Fe Ti Fe Ti Fe Pt Pt Ir Ir Ti Fe Ti Fe, ×8, 16.42, +5.1
Pt Pt Ir Fe Ti Fe Fe Ir Pt Pt Ir Ir Ti Ti Ti Fe Pt Pt Ir Ir Ti Fe Ti Fe Pt Pt Ir Fe Ti Fe Ti Ir, ×8, 16.45, +6.7
Pt Pt Ti Ti Ir Ir Fe Fe Pt Pt Ti Fe Ir Fe Fe Fe Pt Pt Ti Ti Ir Ir Ti Fe Pt Pt Ti Ti Ir Ir Fe Ir, ×8, 16.41, +7.2
Pt Pt Ir Fe Ti Ti Fe Fe Pt Pt Ir Ir Ti Ti Fe Ir Pt Pt Ir Ir Ti Ti Fe Fe Pt Pt Ir Ir Ti Ti Fe Fe, ×8, 16.42, +6.4
Pt Pt Ir Ir Ti Fe Ti Ir Pt Pt Ir Fe Ti Ti Ti Fe Pt Pt Ir Ir Ti Fe Fe Fe Pt Pt Ir Ir Ti Fe Ti Fe, ×8, 16.40, +6.5
Pt Pt Ti Ti Ir Fe Fe Fe Pt Pt Ti Ti Ir Ir Fe Fe Pt Pt Ti Fe Ir Ir Fe Ir Pt Pt Ti Ti Ir Ir Ti Fe, ×8, 16.41, +7.1
Pt Pt Ir Ir Ti Ti Fe Fe Pt Pt Ir Ir Ti Ti Fe Fe Pt Pt Ir Ir Ti Fe Ti Fe Pt Pt Ir Fe Ti Ti Fe Ir, ×8, 16.40, +7.6
Pt Pt Ti Ti Ir Fe Fe Fe Pt Pt Ti Fe Ir Ir Ti Fe Pt Pt Ti Fe Ir Ir Ti Fe Pt Pt Ti Fe Ir Ir Ti Ir, ×8, 16.39, +7.1
Pt Pt Ir Ir Ti Ti Ti Ir Pt Pt Ir Fe Ti Fe Ti Fe Pt Pt Ir Fe Ti Fe Fe Ir Pt Pt Ir Ir Ti Fe Ti Fe, ×8, 16.44, +6.8
Pt Pt Fe Ir Fe Ti Fe Fe Pt Pt Ir Ir Ti Ti Ti Fe Pt Pt Ir Ir Ti Ti Ti Ir Pt Pt Ir Ir Fe Ti Fe Fe, ×8, 16.40, +4.4
Pt Pt Ti Fe Ir Ir Ti Fe Pt Pt Ti Fe Ir Fe Ti Fe Pt Pt Ti Fe Ir Ir Ti Ir Pt Pt Ti Fe Ir Ir Ti Fe, ×8, 16.38, +5.5
Pt Pt Ti Ti Ir Ir Ti Fe Pt Pt Fe Ti Fe Ir Fe Ir Pt Pt Fe Ti Ir Ir Ti Fe Pt Pt Ti Ti Ir Ir Fe Fe, ×8, 16.41, +7.3
Pt Pt Ti Ti Ir Fe Fe Fe Pt Pt Ti Fe Ir Ir Ti Fe Pt Pt Ti Ti Ir Ir Fe Fe Pt Pt Ti Fe Ir Ir Ti Ir, ×8, 16.43, +0.6
Pt Pt Ir Ir Ti Fe Ti Ir Pt Pt Ir Fe Ti Ti Fe Fe Pt Pt Ir Ir Ti Ti Fe Fe Pt Pt Ir Ir Ti Fe Ti Fe, ×8, 16.40, +4.4
Pt Pt Ir Ir Ti Ti Fe Fe Pt Pt Ir Ir Ti Ti Fe Fe Pt Pt Ir Ir Ti Fe Fe Fe Pt Pt Ir Ir Ti Ti Ti Fe, ×8, 16.35, +6.1
Pt Pt Fe Ir Fe Ti Ti Ir Pt Pt Ir Ir Fe Ti Ti Fe Pt Pt Ir Ir Fe Ti Ti Fe Pt Pt Fe Ir Fe Ti Ti Ir, ×8, 16.43, +5.8
Pt Pt Ir Ir Ti Ti Ti Fe Pt Pt Ir Ir Ti Fe Ti Fe Pt Pt Ir Ir Ti Fe Ti Fe Pt Pt Ir Fe Ti Fe Fe Ir, ×8, 16.39, +7.5
Pt Pt Ti Ti Fe Ir Fe Ir Pt Pt Fe Ti Ir Ir Ti Fe Pt Pt Ti Ti Ir Ir Fe Fe Pt Pt Fe Ti Fe Ir Ti Ir, ×8, 16.48, +6.2
Pt Pt Ti Fe Ir Fe Ti Ir Pt Pt Ti Fe Ir Fe Ti Ir Pt Pt Ti Fe Ir Fe Ti Fe Pt Pt Ti Fe Ir Ir Ti Ir, ×8, 16.48, +6.5
Pt Pt Ti Fe Ir Fe Ti Fe Pt Pt Ti Fe Ir Fe Ti Ir Pt Pt Ti Fe Ir Fe Ti Ir Pt Pt Ti Fe Ir Ir Ti Ir, ×8, 16.48, +6.8
Pt Pt Ir Fe Ti Ti Fe Fe Pt Pt Ir Ir Ti Fe Ti Ir Pt Pt Ir Ir Ti Fe Ti Fe Pt Pt Ir Fe Ti Fe Ti Ir, ×8, 16.43, +6.8
Pt Pt Fe Ti Ir Ir Ti Fe Pt Pt Fe Ti Fe Ir Ti Fe Pt Pt Fe Ti Ir Ir Ti Ir Pt Pt Fe Ti Fe Ir Ti Ir, ×8, 16.43, +6.0
Pt Pt Fe Ti Ir Ir Ti Fe Pt Pt Ti Ti Fe Ir Fe Fe Pt Pt Fe Ti Ir Ir Ti Fe Pt Pt Ti Ti Ir Ir Fe Ir, ×8, 16.42, +1.6
Pt Pt Ir Fe Ti Fe Ti Ir Pt Pt Ir Fe Ti Fe Ti Ir Pt Pt Ir Ir Ti Fe Ti Fe Pt Pt Ir Ir Ti Fe Ti Fe, ×8, 16.43, +5.7
Pt Pt Ir Ir Ti Ti Fe Fe Pt Pt Ir Ir Ti Fe Ti Fe Pt Pt Ir Ir Ti Ti Fe Fe Pt Pt Ir Ir Ti Ti Fe Fe, ×8, 16.34, +5.3
Pt Pt Ir Ir Ti Ti Fe Fe Pt Pt Fe Ir Fe Ti Ti Ir Pt Pt Ir Ir Fe Ti Ti Fe Pt Pt Ir Ir Fe Ti Ti Fe, ×8, 16.39, +6.0
Pt Pt Fe Ir Ti Ti Fe Fe Pt Pt Ir Ir Ti Ti Ti Ir Pt Pt Ir Ir Fe Ti Ti Fe Pt Pt Ir Ir Fe Ti Fe Fe, ×8, 16.40, +5.8
Pt Pt Ir Fe Ti Fe Ti Ir Pt Pt Ir Ir Ti Fe Ti Fe Pt Pt Ir Fe Ti Fe Ti Fe Pt Pt Ir Ir Ti Fe Ti Ir, ×8, 16.42, +5.1
Pt Pt Ir Ir Ti Ti Fe Ir Pt Pt Fe Ir Ti Ti Fe Fe Pt Pt Ir Ir Ti Ti Fe Fe Pt Pt Ir Ir Ti Ti Fe Fe, ×8, 16.41, +7.0
Pt Pt Fe Ir Fe Ti Ti Fe Pt Pt Fe Ir Fe Ti Ti Ir Pt Pt Ir Ir Fe Ti Ti Fe Pt Pt Ir Ir Fe Ti Ti Ir, ×8, 16.43, +4.0
Pt Pt Ti Ti Ir Ir Fe Fe Pt Pt Ti Fe Ir Ir Ti Fe Pt Pt Ti Fe Ir Fe Fe Fe Pt Pt Ti Ti Ir Ir Ti Ir, ×8, 16.40, +6.8
Pt Pt Ti Fe Ir Fe Fe Ir Pt Pt Ti Fe Ir Ir Ti Fe Pt Pt Ti Fe Ir Ir Ti Fe Pt Pt Ti Ti Ir Ir Ti Fe, ×8, 16.39, +6.9
Pt Pt Ir Ir Ti Ti Fe Fe Pt Pt Ir Ir Ti Ti Fe Fe Pt Pt Ir Ir Ti Ti Fe Fe Pt Pt Ir Ir Ti Ti Fe Fe, Immm, ×1, 16.36, 0.0
Pt Pt Ir Ir Fe Ti Ti Fe Pt Pt Ir Ir Ti Ti Ti Ir Pt Pt Fe Ir Fe Ti Fe Fe Pt Pt Fe Ir Fe Ti Ti Ir, ×8, 16.45, +7.0
Pt Pt Ti Ti Ir Ir Fe Fe Pt Pt Ti Ti Ir Ir Fe Fe Pt Pt Ti Ti Ir Fe Fe Ir Pt Pt Ti Ti Ir Ir Fe Fe, ×8, 16.41, +7.5
Pt Pt Ir Ir Ti Ti Ti Ir Pt Pt Ir Ir Fe Ti Fe Fe Pt Pt Fe Ir Fe Ti Ti Fe Pt Pt Ir Ir Fe Ti Ti Fe, ×8, 16.40, +6.4
Pt Pt Fe Ir Fe Ti Fe Fe Pt Pt Fe Ir Fe Ti Ti Fe Pt Pt Ir Ir Ti Ti Ti Ir Pt Pt Ir Ir Fe Ti Ti Ir, ×8, 16.45, +6.5
Pt Pt Ir Fe Ti Fe Ti Fe Pt Pt Ir Ir Ti Fe Ti Fe Pt Pt Ir Ir Ti Fe Ti Ir Pt Pt Ir Ir Ti Fe Ti Fe, ×8, 16.38, +5.0
Pt Pt Fe Ti Ir Ir Ti Fe Pt Pt Ti Fe Ir Ir Ti Ir Pt Pt Fe Ti Ir Ir Ti Fe Pt Pt Ti Fe Ir Fe Ti Fe, ×8, 16.39, +6.2
Pt Pt Ti Ti Ir Ir Fe Fe Pt Pt Ti Ti Ir Ir Fe Fe Pt Pt Ti Ti Ir Ir Ti Fe Pt Pt Ti Fe Ir Ir Fe Fe, ×8, 16.35, +6.9
Pt Pt Ir Ir Ti Fe Ti Fe Pt Pt Ir Ir Ti Fe Ti Ir Pt Pt Ir Fe Ti Fe Ti Fe Pt Pt Ir Ir Ti Fe Ti Fe, ×8, 16.39, +4.8
Pt Pt Ti Fe Ir Ir Ti Fe Pt Pt Ti Fe Ir Fe Ti Fe Pt Pt Ti Fe Ir Ir Ti Fe Pt Pt Ti Fe Ir Ir Ti Ir, ×8, 16.39, +5.3
Pt Pt Ir Ir Ti Ti Fe Fe Pt Pt Fe Ir Fe Ti Fe Ir Pt Pt Ir Ir Fe Ti Ti Fe Pt Pt Ir Ir Ti Ti Ti Fe, ×8, 16.40, +7.2
Pt Pt Ti Fe Ir Fe Fe Fe Pt Pt Ti Ti Ir Ir Ti Fe Pt Pt Ti Fe Ir Fe Fe Ir Pt Pt Ti Ti Ir Ir Ti Ir, ×8, 16.47, +4.1
Pt Pt Ti Ti Ir Ir Ti Fe Pt Pt Fe Ti Ir Ir Fe Ir Pt Pt Fe Ti Ir Ir Ti Fe Pt Pt Ti Ti Fe Ir Fe Fe, ×8, 16.40, +6.8
Pt Pt Ir Ir Ti Ti Ti Fe Pt Pt Ir Ir Ti Ti Fe Fe Pt Pt Ir Ir Fe Ti Fe Fe Pt Pt Ir Ir Ti Ti Fe Fe, ×8, 16.34, +5.3
Pt Pt Ti Fe Ir Fe Ti Fe Pt Pt Ti Fe Ir Ir Ti Fe Pt Pt Ti Fe Ir Ir Ti Fe Pt Pt Ti Fe Ir Ir Ti Ir, ×8, 16.39, +5.3
Pt Pt Fe Ir Ti Ti Fe Ir Pt Pt Ir Ir Ti Ti Fe Fe Pt Pt Ir Ir Ti Ti Fe Fe Pt Pt Ir Ir Ti Ti Fe Fe, ×8, 16.42, +6.4
Pt Pt Ir Fe Ti Fe Ti Fe Pt Pt Ir Ir Ti Fe Ti Ir Pt Pt Ir Ir Ti Fe Ti Fe Pt Pt Ir Ir Ti Fe Ti Fe, ×8, 16.39, +4.8
Pt Pt Ir Fe Ti Ti Fe Fe Pt Pt Ir Ir Ti Fe Ti Fe Pt Pt Ir Ir Ti Fe Ti Ir Pt Pt Ir Fe Ti Fe Ti Ir, ×8, 16.44, +6.5
Pt Pt Fe Ti Ir Ir Fe Fe Pt Pt Ti Ti Ir Ir Ti Fe Pt Pt Ti Ti Ir Ir Fe Fe Pt Pt Ti Fe Ir Ir Ti Fe, ×8, 16.34, +7.3
Pt Pt Ti Fe Ir Fe Ti Fe Pt Pt Ti Fe Ir Ir Ti Fe Pt Pt Ti Ti Ir Ir Fe Fe Pt Pt Ti Fe Ir Ir Ti Ir, ×8, 16.39, +7.1
Pt Pt Ti Ti Ir Ir Fe Fe Pt Pt Fe Ti Ir Ir Ti Fe Pt Pt Ti Ti Ir Ir Fe Fe Pt Pt Ti Ti Ir Ir Fe Fe, ×8, 16.34, +5.7
Pt Pt Fe Ti Fe Ir Ti Fe Pt Pt Fe Ti Ir Ir Ti Ir Pt Pt Fe Ti Ir Ir Ti Ir Pt Pt Fe Ti Fe Ir Ti Fe, ×8, 16.42, +3.1
Pt Pt Ti Fe Ir Fe Ti Ir Pt Pt Ti Fe Ir Fe Ti Fe Pt Pt Ti Fe Ir Fe Ti Ir Pt Pt Ti Fe Ir Ir Ti Ir, ×8, 16.48, +6.5
Pt Pt Ir Fe Ti Fe Ti Ir Pt Pt Ir Fe Ti Fe Ti Ir Pt Pt Ir Ir Ti Fe Ti Ir Pt Pt Ir Fe Ti Fe Ti Fe, ×8, 16.48, +6.3
Pt Pt Ti Fe Ir Fe Ti Ir Pt Pt Ti Fe Ir Fe Ti Fe Pt Pt Ti Fe Ir Ir Ti Ir Pt Pt Ti Fe Ir Ir Ti Fe, ×8, 16.44, +7.4
Pt Pt Ti Ti Ir Ir Ti Fe Pt Pt Fe Ti Ir Ir Fe Fe Pt Pt Ti Ti Ir Ir Ti Ir Pt Pt Fe Ti Fe Ir Fe Fe, ×8, 16.42, +1.5
Pt Pt Fe Ti Ir Ir Ti Fe Pt Pt Ti Fe Ir Ir Ti Fe Pt Pt Fe Ti Ir Ir Ti Fe Pt Pt Ti Fe Ir Ir Ti Fe, C2/m, ×2, 16.33, +6.6
Pt Pt Ti Fe Ir Ir Ti Fe Pt Pt Ti Fe Ir Ir Ti Fe Pt Pt Ti Fe Ir Ir Ti Fe Pt Pt Ti Fe Ir Ir Ti Fe, Imm2, ×2, 16.35, +6.7
Pt Pt Ir Ir Fe Ti Ti Fe Pt Pt Fe Ir Fe Ti Ti Fe Pt Pt Fe Ir Fe Ti Ti Ir Pt Pt Ir Ir Fe Ti Ti Ir, ×8, 16.43, +5.8
Pt Pt Ir Ir Ti Fe Ti Fe Pt Pt Ir Ir Ti Fe Ti Fe Pt Pt Ir Ir Ti Fe Ti Fe Pt Pt Ir Fe Ti Fe Ti Ir, ×8, 16.38, +5.0
Pt Pt Ir Ir Ti Fe Ti Ir Pt Pt Ir Fe Ti Fe Ti Ir Pt Pt Ir Fe Ti Fe Ti Ir Pt Pt Ir Fe Ti Fe Ti Fe, ×8, 16.48, +6.4
Pt Pt Ti Ti Ir Ir Fe Fe Pt Pt Ti Ti Ir Ir Fe Fe Pt Pt Ti Ti Fe Ir Fe Fe Pt Pt Ti Ti Ir Ir Fe Ir, ×8, 16.42, +7.0
Pt Pt Ir Fe Ti Ti Fe Fe Pt Pt Ir Ir Ti Fe Fe Fe Pt Pt Ir Ir Ti Ti Fe Ir Pt Pt Ir Ir Ti Ti Ti Fe, ×8, 16.40, +7.6

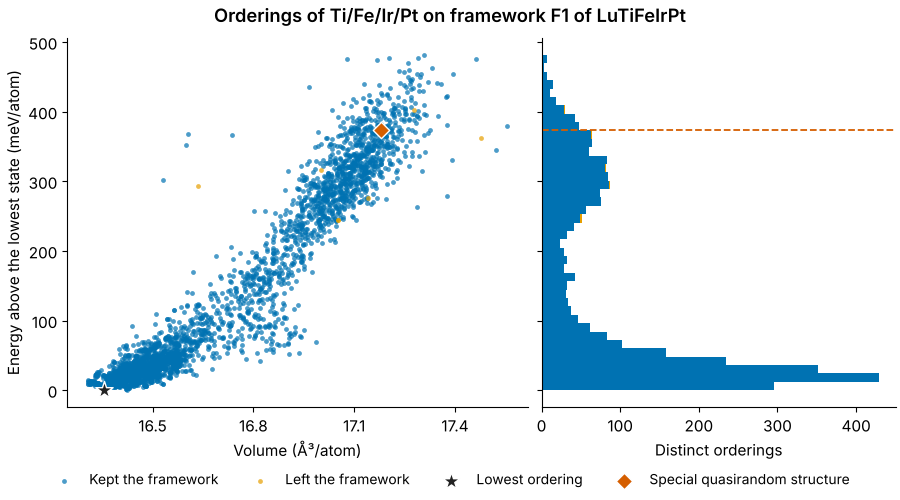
A sample of 3,087 orderings of Ti/Fe/Ir/Pt in the 40-atom cell of framework F1, weighted towards low energies, lies from 0.0 to +481.4 meV/atom once relaxed. The special quasirandom structure lies at +373.8. In 7 the atoms left the framework.
